# The melt: density, structure, diffusion, conductivity and viscosity: GdMnSbO5, polymorph S2

The nominal charges in GdMnSbO5 are Gd +3, Mn +2, Sb +5 and O -2.

Classical molecular dynamics of the melt in a learned interatomic potential, with diffusion from mean squared displacements and viscosity from the Green–Kubo relation. A melt has no memory of a polymorph, so this holds for the composition. The box holds 384 atoms for 82 ps, so the melt cannot part into two liquids or lose a gas as a real one might, and diffusion in so small a box is somewhat too slow. The nuclei are classical, and the potential has no explicit electrons.

A box of 384 atoms was melted at 2840 K and drawn out into a cube. Copies were run at 1.05, 1.2 and 1.35 times 2090 K, from which a slab of polymorph S2 showed signs of melting beside its melt in the runs on the crystal. The melting point may lie well below that. Each settled for 12 ps and was measured for 20 ps at zero pressure, and then ran for 50 ps at its mean volume with a weak thermostat. The time step was 2 fs.

A run is left out if it swelled to over 2.5 times the volume of the crystal at rest, as when something boils off, or if its volume drifted steadily by over 6% from the first three tenths of the measured stretch to the last three. So is any run hotter than one that swelled.

| T (K) | Volume over the crystal's | Drift (%) | Kept |
| --- | --- | --- | --- |
| 2190 | 1.24 ± 0.01 | -1.5 | yes |
| 2510 | 1.29 ± 0.01 | -0.1 | yes |
| 2820 | 1.34 ± 0.01 | 1.6 | yes |

## Density and heat capacity

The enthalpy is measured from the crystal at rest, whose volume is 12.04 Å³ per atom. Errors are from five blocks, and are doubled, since a melt's blocks are correlated. The density is 1.66054 × 51.743/V, where 51.743 is the mean atomic mass.

| T set (K) | T found (K) | Enthalpy (meV/atom) | V (Å³/atom) | Density (g/cm³) |
| --- | --- | --- | --- | --- |
| 2190 | 2209 | 870.2 ± 8.5 | 14.91 ± 0.11 | 5.761 ± 0.043 |
| 2510 | 2515 | 1006.8 ± 13.3 | 15.50 ± 0.09 | 5.545 ± 0.033 |
| 2820 | 2839 | 1142.9 ± 17.9 | 16.19 ± 0.13 | 5.306 ± 0.041 |

A melt that is still settling, or boiling, shows a drift. These are successive tenths of each measured stretch, as the enthalpy and V.

| Tenth | 2190 K | 2510 K | 2820 K |
| --- | --- | --- | --- |
| 1 | 861.0, 14.94 | 1043.5, 15.52 | 1130.6, 16.07 |
| 2 | 878.0, 15.07 | 1021.4, 15.38 | 1163.0, 16.14 |
| 3 | 878.4, 15.10 | 1010.7, 15.51 | 1153.6, 15.97 |
| 4 | 887.0, 14.96 | 994.3, 15.41 | 1135.8, 16.04 |
| 5 | 878.0, 14.99 | 990.7, 15.66 | 1131.2, 16.38 |
| 6 | 860.1, 14.84 | 1015.7, 15.69 | 1088.2, 16.23 |
| 7 | 862.7, 14.78 | 986.0, 15.39 | 1115.8, 16.17 |
| 8 | 849.6, 15.02 | 1001.5, 15.41 | 1183.2, 16.52 |
| 9 | 866.7, 14.73 | 1015.1, 15.61 | 1182.4, 16.28 |
| 10 | 880.3, 14.70 | 988.9, 15.38 | 1145.4, 16.15 |

A straight line's slope is Σ (T − T̄) y / Σ (T − T̄)², with the temperatures found, and its error is from the points' errors or their scatter, whichever is larger. With y = ln V the expansion is 25.96/198504 = 131 ± 17 × 10⁻⁶/K, and with y the enthalpy the heat capacity is 85919/198504 = 0.4328 meV/K per atom, or 5.02 ± 0.37 k.

## Structure

g(r) is the density of one element's atoms at a distance r from another's, over their mean density. It was gathered in steps of 0.05 Å, and is printed in steps of 0.1 Å from the first that isn't empty.

At 2190 K:

| r (Å) | O–O | O–Mn | O–Sb | O–Gd | Mn–Mn | Mn–Sb | Mn–Gd | Sb–Sb | Sb–Gd | Gd–Gd |
| --- | --- | --- | --- | --- | --- | --- | --- | --- | --- | --- |
| 1.45 | 0 | 0 | 0 | 0 | 0 | 0 | 0 | 0 | 0 | 0 |
| 1.55 | 0 | 0.03 | 0 | 0 | 0 | 0 | 0 | 0 | 0 | 0 |
| 1.65 | 0 | 0.52 | 0.03 | 0 | 0 | 0 | 0 | 0 | 0 | 0 |
| 1.75 | 0 | 1.98 | 0.95 | 0 | 0 | 0 | 0 | 0 | 0 | 0 |
| 1.85 | 0 | 3.42 | 4.51 | 0.05 | 0 | 0 | 0 | 0 | 0 | 0 |
| 1.95 | 0 | 4.01 | 6.44 | 0.36 | 0 | 0 | 0 | 0 | 0 | 0 |
| 2.05 | 0.01 | 3.33 | 4.78 | 1.49 | 0 | 0 | 0 | 0 | 0 | 0 |
| 2.15 | 0.04 | 2.48 | 2.57 | 2.95 | 0 | 0 | 0 | 0 | 0 | 0 |
| 2.25 | 0.15 | 1.80 | 1.36 | 3.66 | 0.04 | 0 | 0 | 0 | 0 | 0 |
| 2.35 | 0.41 | 1.27 | 0.74 | 3.45 | 0.03 | 0 | 0 | 0 | 0 | 0 |
| 2.45 | 0.84 | 0.89 | 0.48 | 2.82 | 0.13 | 0.01 | 0 | 0 | 0 | 0 |
| 2.55 | 1.27 | 0.64 | 0.37 | 2.11 | 0.25 | 0.03 | 0.01 | 0 | 0 | 0 |
| 2.65 | 1.68 | 0.55 | 0.32 | 1.48 | 0.57 | 0.15 | 0.03 | 0 | 0 | 0 |
| 2.75 | 1.93 | 0.48 | 0.29 | 1.09 | 0.90 | 0.30 | 0.11 | 0.02 | 0.01 | 0 |
| 2.85 | 1.95 | 0.45 | 0.28 | 0.80 | 1.37 | 0.78 | 0.30 | 0.06 | 0.05 | 0 |
| 2.95 | 1.89 | 0.44 | 0.31 | 0.65 | 1.68 | 1.20 | 0.65 | 0.23 | 0.17 | 0 |
| 3.05 | 1.69 | 0.47 | 0.33 | 0.55 | 1.69 | 1.68 | 1.13 | 0.50 | 0.41 | 0.06 |
| 3.15 | 1.50 | 0.49 | 0.37 | 0.51 | 2.08 | 1.99 | 1.56 | 0.78 | 0.93 | 0.13 |
| 3.25 | 1.31 | 0.51 | 0.42 | 0.46 | 1.97 | 2.07 | 1.91 | 1.01 | 1.54 | 0.43 |
| 3.35 | 1.17 | 0.58 | 0.48 | 0.45 | 1.82 | 2.15 | 2.21 | 1.25 | 2.19 | 0.72 |
| 3.45 | 1.06 | 0.65 | 0.55 | 0.48 | 1.82 | 2.16 | 2.21 | 1.40 | 2.49 | 1.15 |
| 3.55 | 0.99 | 0.70 | 0.63 | 0.48 | 1.59 | 2.05 | 2.17 | 1.44 | 2.75 | 1.64 |
| 3.65 | 0.93 | 0.80 | 0.70 | 0.55 | 1.58 | 1.95 | 2.07 | 1.50 | 2.61 | 1.90 |
| 3.75 | 0.89 | 0.84 | 0.81 | 0.59 | 1.34 | 1.68 | 1.97 | 1.52 | 2.57 | 2.18 |
| 3.85 | 0.89 | 0.94 | 0.87 | 0.66 | 1.06 | 1.48 | 1.80 | 1.41 | 2.41 | 2.12 |
| 3.95 | 0.87 | 1.00 | 0.98 | 0.72 | 0.99 | 1.12 | 1.63 | 1.21 | 2.15 | 1.93 |
| 4.05 | 0.84 | 1.11 | 1.06 | 0.83 | 0.81 | 1.01 | 1.40 | 1.03 | 1.85 | 1.93 |
| 4.15 | 0.80 | 1.15 | 1.16 | 0.93 | 0.78 | 0.84 | 1.21 | 0.84 | 1.55 | 1.69 |
| 4.25 | 0.79 | 1.23 | 1.24 | 1.00 | 0.74 | 0.71 | 1.06 | 0.74 | 1.30 | 1.43 |
| 4.35 | 0.78 | 1.28 | 1.31 | 1.06 | 0.61 | 0.63 | 0.84 | 0.74 | 0.99 | 1.14 |
| 4.45 | 0.81 | 1.32 | 1.34 | 1.16 | 0.61 | 0.66 | 0.85 | 0.67 | 0.79 | 1.04 |
| 4.55 | 0.81 | 1.30 | 1.33 | 1.23 | 0.66 | 0.61 | 0.69 | 0.68 | 0.72 | 0.92 |
| 4.65 | 0.84 | 1.26 | 1.33 | 1.32 | 0.60 | 0.60 | 0.64 | 0.69 | 0.62 | 0.76 |
| 4.75 | 0.87 | 1.25 | 1.24 | 1.32 | 0.62 | 0.60 | 0.61 | 0.71 | 0.58 | 0.67 |
| 4.85 | 0.91 | 1.18 | 1.21 | 1.38 | 0.62 | 0.64 | 0.62 | 0.76 | 0.56 | 0.61 |
| 4.95 | 0.95 | 1.13 | 1.13 | 1.32 | 0.68 | 0.64 | 0.61 | 0.73 | 0.56 | 0.61 |
| 5.05 | 0.97 | 1.10 | 1.06 | 1.28 | 0.70 | 0.71 | 0.62 | 0.81 | 0.54 | 0.52 |
| 5.15 | 1.03 | 1.01 | 1.03 | 1.24 | 0.78 | 0.78 | 0.64 | 0.88 | 0.55 | 0.57 |
| 5.25 | 1.08 | 1.00 | 0.99 | 1.17 | 0.86 | 0.80 | 0.65 | 0.88 | 0.59 | 0.54 |
| 5.35 | 1.10 | 0.96 | 0.97 | 1.09 | 0.86 | 0.83 | 0.71 | 1.06 | 0.60 | 0.56 |
| 5.45 | 1.14 | 0.95 | 0.93 | 1.06 | 0.96 | 0.90 | 0.75 | 1.01 | 0.66 | 0.56 |
| 5.55 | 1.11 | 0.92 | 0.94 | 0.99 | 1.03 | 1.01 | 0.81 | 1.08 | 0.71 | 0.57 |
| 5.65 | 1.13 | 0.89 | 0.93 | 0.94 | 1.02 | 1.02 | 0.88 | 1.11 | 0.81 | 0.69 |
| 5.75 | 1.12 | 0.90 | 0.92 | 0.90 | 1.09 | 1.11 | 0.98 | 1.20 | 0.86 | 0.72 |
| 5.85 | 1.09 | 0.90 | 0.93 | 0.89 | 1.11 | 1.12 | 1.05 | 1.27 | 0.91 | 0.78 |
| 5.95 | 1.07 | 0.88 | 0.93 | 0.88 | 1.19 | 1.14 | 1.11 | 1.24 | 1.03 | 0.90 |

At 2510 K:

| r (Å) | O–O | O–Mn | O–Sb | O–Gd | Mn–Mn | Mn–Sb | Mn–Gd | Sb–Sb | Sb–Gd | Gd–Gd |
| --- | --- | --- | --- | --- | --- | --- | --- | --- | --- | --- |
| 1.45 | 0.01 | 0.01 | 0 | 0 | 0 | 0 | 0 | 0 | 0 | 0 |
| 1.55 | 0.01 | 0.13 | 0 | 0 | 0 | 0 | 0 | 0 | 0 | 0 |
| 1.65 | 0 | 0.93 | 0.04 | 0 | 0 | 0 | 0 | 0 | 0 | 0 |
| 1.75 | 0 | 2.55 | 1.19 | 0.01 | 0 | 0 | 0 | 0 | 0 | 0 |
| 1.85 | 0 | 3.75 | 4.45 | 0.07 | 0 | 0 | 0 | 0 | 0 | 0 |
| 1.95 | 0 | 3.80 | 5.89 | 0.58 | 0 | 0 | 0 | 0 | 0 | 0 |
| 2.05 | 0.02 | 3.18 | 4.38 | 1.73 | 0 | 0 | 0 | 0 | 0 | 0 |
| 2.15 | 0.07 | 2.37 | 2.58 | 2.99 | 0.01 | 0 | 0 | 0 | 0 | 0 |
| 2.25 | 0.21 | 1.65 | 1.36 | 3.61 | 0.01 | 0 | 0 | 0 | 0 | 0 |
| 2.35 | 0.48 | 1.18 | 0.81 | 3.26 | 0.07 | 0.01 | 0 | 0 | 0 | 0 |
| 2.45 | 0.84 | 0.88 | 0.57 | 2.65 | 0.16 | 0.01 | 0 | 0 | 0 | 0 |
| 2.55 | 1.25 | 0.67 | 0.43 | 2.02 | 0.39 | 0.08 | 0.01 | 0 | 0 | 0 |
| 2.65 | 1.62 | 0.55 | 0.38 | 1.52 | 0.62 | 0.13 | 0.05 | 0.02 | 0 | 0 |
| 2.75 | 1.80 | 0.49 | 0.37 | 1.12 | 1.03 | 0.44 | 0.15 | 0.02 | 0.01 | 0 |
| 2.85 | 1.85 | 0.46 | 0.35 | 0.86 | 1.32 | 0.74 | 0.36 | 0.12 | 0.07 | 0 |
| 2.95 | 1.77 | 0.43 | 0.36 | 0.70 | 1.63 | 1.15 | 0.67 | 0.29 | 0.20 | 0.05 |
| 3.05 | 1.65 | 0.47 | 0.40 | 0.60 | 1.84 | 1.60 | 1.21 | 0.50 | 0.50 | 0.10 |
| 3.15 | 1.48 | 0.49 | 0.42 | 0.52 | 1.81 | 1.86 | 1.63 | 0.85 | 0.95 | 0.26 |
| 3.25 | 1.36 | 0.51 | 0.46 | 0.50 | 1.77 | 2.00 | 1.91 | 0.97 | 1.44 | 0.49 |
| 3.35 | 1.18 | 0.60 | 0.52 | 0.49 | 1.74 | 2.09 | 2.23 | 1.34 | 1.99 | 0.93 |
| 3.45 | 1.08 | 0.64 | 0.57 | 0.50 | 1.66 | 1.99 | 2.20 | 1.32 | 2.47 | 1.16 |
| 3.55 | 1.02 | 0.72 | 0.63 | 0.52 | 1.61 | 1.88 | 2.10 | 1.44 | 2.51 | 1.57 |
| 3.65 | 0.95 | 0.80 | 0.72 | 0.55 | 1.42 | 1.79 | 2.09 | 1.53 | 2.51 | 1.80 |
| 3.75 | 0.94 | 0.86 | 0.78 | 0.62 | 1.33 | 1.62 | 1.89 | 1.42 | 2.34 | 2.06 |
| 3.85 | 0.90 | 0.93 | 0.86 | 0.67 | 1.11 | 1.35 | 1.79 | 1.32 | 2.25 | 1.98 |
| 3.95 | 0.88 | 1.01 | 0.93 | 0.73 | 0.95 | 1.23 | 1.61 | 1.16 | 2.06 | 1.83 |
| 4.05 | 0.85 | 1.09 | 1.03 | 0.81 | 0.86 | 0.97 | 1.35 | 1.11 | 1.84 | 1.77 |
| 4.15 | 0.82 | 1.14 | 1.10 | 0.90 | 0.74 | 0.90 | 1.23 | 0.94 | 1.56 | 1.60 |
| 4.25 | 0.81 | 1.22 | 1.21 | 0.98 | 0.72 | 0.78 | 1.05 | 0.82 | 1.29 | 1.37 |
| 4.35 | 0.82 | 1.27 | 1.28 | 1.04 | 0.59 | 0.71 | 0.96 | 0.80 | 0.99 | 1.21 |
| 4.45 | 0.82 | 1.30 | 1.30 | 1.15 | 0.68 | 0.70 | 0.87 | 0.83 | 0.91 | 1.07 |
| 4.55 | 0.83 | 1.25 | 1.31 | 1.23 | 0.59 | 0.65 | 0.73 | 0.79 | 0.80 | 0.96 |
| 4.65 | 0.85 | 1.25 | 1.29 | 1.29 | 0.67 | 0.70 | 0.74 | 0.77 | 0.66 | 0.85 |
| 4.75 | 0.87 | 1.22 | 1.25 | 1.30 | 0.61 | 0.69 | 0.68 | 0.75 | 0.67 | 0.73 |
| 4.85 | 0.90 | 1.17 | 1.20 | 1.32 | 0.65 | 0.73 | 0.65 | 0.73 | 0.61 | 0.73 |
| 4.95 | 0.96 | 1.12 | 1.14 | 1.32 | 0.65 | 0.69 | 0.64 | 0.78 | 0.62 | 0.67 |
| 5.05 | 0.97 | 1.08 | 1.07 | 1.25 | 0.71 | 0.72 | 0.63 | 0.82 | 0.60 | 0.68 |
| 5.15 | 1.02 | 1.04 | 1.04 | 1.23 | 0.74 | 0.79 | 0.64 | 0.83 | 0.63 | 0.61 |
| 5.25 | 1.05 | 0.99 | 1.01 | 1.15 | 0.89 | 0.86 | 0.66 | 0.92 | 0.64 | 0.61 |
| 5.35 | 1.09 | 0.99 | 1.00 | 1.09 | 0.97 | 0.90 | 0.70 | 0.93 | 0.69 | 0.58 |
| 5.45 | 1.09 | 0.94 | 0.93 | 1.06 | 0.94 | 0.93 | 0.76 | 0.98 | 0.69 | 0.62 |
| 5.55 | 1.10 | 0.94 | 0.95 | 1.00 | 0.99 | 0.98 | 0.80 | 1.00 | 0.69 | 0.63 |
| 5.65 | 1.09 | 0.91 | 0.93 | 0.97 | 1.03 | 1.07 | 0.84 | 1.11 | 0.78 | 0.71 |
| 5.75 | 1.09 | 0.89 | 0.95 | 0.96 | 1.09 | 1.09 | 0.98 | 1.11 | 0.87 | 0.73 |
| 5.85 | 1.08 | 0.91 | 0.93 | 0.91 | 1.11 | 1.10 | 1.02 | 1.13 | 0.90 | 0.82 |
| 5.95 | 1.07 | 0.90 | 0.94 | 0.90 | 1.09 | 1.15 | 1.11 | 1.18 | 0.96 | 0.91 |

At 2820 K:

| r (Å) | O–O | O–Mn | O–Sb | O–Gd | Mn–Mn | Mn–Sb | Mn–Gd | Sb–Sb | Sb–Gd | Gd–Gd |
| --- | --- | --- | --- | --- | --- | --- | --- | --- | --- | --- |
| 1.25 | 0.01 | 0 | 0 | 0 | 0 | 0 | 0 | 0 | 0 | 0 |
| 1.35 | 0.03 | 0 | 0 | 0 | 0 | 0 | 0 | 0 | 0 | 0 |
| 1.45 | 0.03 | 0.01 | 0 | 0 | 0 | 0 | 0 | 0 | 0 | 0 |
| 1.55 | 0.03 | 0.22 | 0 | 0 | 0 | 0 | 0 | 0 | 0 | 0 |
| 1.65 | 0.01 | 1.31 | 0.08 | 0 | 0 | 0 | 0 | 0 | 0 | 0 |
| 1.75 | 0.01 | 2.90 | 1.39 | 0.01 | 0 | 0 | 0 | 0 | 0 | 0 |
| 1.85 | 0.01 | 3.85 | 4.38 | 0.13 | 0 | 0 | 0 | 0 | 0 | 0 |
| 1.95 | 0.01 | 3.76 | 5.40 | 0.76 | 0 | 0 | 0 | 0 | 0 | 0 |
| 2.05 | 0.03 | 3.10 | 4.12 | 1.95 | 0 | 0 | 0 | 0 | 0 | 0 |
| 2.15 | 0.09 | 2.27 | 2.46 | 3.06 | 0 | 0 | 0 | 0 | 0 | 0 |
| 2.25 | 0.23 | 1.62 | 1.44 | 3.50 | 0.05 | 0 | 0 | 0 | 0 | 0 |
| 2.35 | 0.51 | 1.17 | 0.88 | 3.17 | 0.09 | 0.01 | 0 | 0 | 0 | 0 |
| 2.45 | 0.84 | 0.90 | 0.64 | 2.54 | 0.23 | 0.03 | 0.01 | 0 | 0 | 0 |
| 2.55 | 1.19 | 0.68 | 0.51 | 2.00 | 0.41 | 0.06 | 0.01 | 0 | 0 | 0.01 |
| 2.65 | 1.50 | 0.58 | 0.44 | 1.47 | 0.60 | 0.24 | 0.05 | 0.01 | 0 | 0 |
| 2.75 | 1.70 | 0.50 | 0.40 | 1.14 | 1.12 | 0.46 | 0.18 | 0.04 | 0.03 | 0.01 |
| 2.85 | 1.81 | 0.49 | 0.40 | 0.89 | 1.47 | 0.72 | 0.39 | 0.16 | 0.06 | 0.01 |
| 2.95 | 1.74 | 0.47 | 0.40 | 0.75 | 1.66 | 1.14 | 0.74 | 0.28 | 0.21 | 0.05 |
| 3.05 | 1.63 | 0.49 | 0.42 | 0.64 | 1.92 | 1.44 | 1.14 | 0.54 | 0.55 | 0.17 |
| 3.15 | 1.47 | 0.49 | 0.45 | 0.56 | 2.02 | 1.77 | 1.51 | 0.86 | 0.91 | 0.30 |
| 3.25 | 1.33 | 0.52 | 0.50 | 0.50 | 1.92 | 1.79 | 1.78 | 1.10 | 1.37 | 0.64 |
| 3.35 | 1.22 | 0.60 | 0.55 | 0.52 | 1.86 | 1.94 | 1.99 | 1.24 | 1.79 | 0.97 |
| 3.45 | 1.13 | 0.63 | 0.58 | 0.52 | 1.79 | 1.92 | 2.08 | 1.35 | 2.13 | 1.44 |
| 3.55 | 1.07 | 0.69 | 0.66 | 0.53 | 1.66 | 1.85 | 1.98 | 1.54 | 2.17 | 1.69 |
| 3.65 | 1.00 | 0.80 | 0.72 | 0.59 | 1.57 | 1.72 | 1.98 | 1.56 | 2.24 | 2.05 |
| 3.75 | 0.95 | 0.86 | 0.77 | 0.60 | 1.28 | 1.52 | 1.84 | 1.50 | 2.19 | 2.15 |
| 3.85 | 0.91 | 0.92 | 0.86 | 0.68 | 1.30 | 1.36 | 1.63 | 1.35 | 2.18 | 2.00 |
| 3.95 | 0.88 | 1.03 | 0.92 | 0.74 | 1.08 | 1.23 | 1.53 | 1.24 | 1.98 | 1.91 |
| 4.05 | 0.87 | 1.07 | 0.97 | 0.81 | 0.97 | 1.00 | 1.36 | 1.13 | 1.75 | 1.82 |
| 4.15 | 0.83 | 1.15 | 1.08 | 0.87 | 0.84 | 0.89 | 1.26 | 1.08 | 1.51 | 1.71 |
| 4.25 | 0.82 | 1.20 | 1.17 | 0.94 | 0.73 | 0.77 | 1.10 | 0.94 | 1.26 | 1.48 |
| 4.35 | 0.83 | 1.24 | 1.20 | 1.03 | 0.71 | 0.72 | 0.91 | 0.95 | 1.07 | 1.38 |
| 4.45 | 0.83 | 1.23 | 1.27 | 1.11 | 0.69 | 0.75 | 0.80 | 0.90 | 0.96 | 1.16 |
| 4.55 | 0.84 | 1.25 | 1.28 | 1.18 | 0.67 | 0.69 | 0.73 | 0.81 | 0.80 | 1.04 |
| 4.65 | 0.87 | 1.24 | 1.25 | 1.26 | 0.68 | 0.71 | 0.72 | 0.77 | 0.76 | 0.93 |
| 4.75 | 0.88 | 1.21 | 1.22 | 1.27 | 0.64 | 0.70 | 0.65 | 0.78 | 0.70 | 0.89 |
| 4.85 | 0.90 | 1.17 | 1.19 | 1.30 | 0.68 | 0.71 | 0.65 | 0.84 | 0.70 | 0.72 |
| 4.95 | 0.93 | 1.13 | 1.14 | 1.33 | 0.78 | 0.74 | 0.67 | 0.82 | 0.67 | 0.67 |
| 5.05 | 0.96 | 1.10 | 1.10 | 1.25 | 0.78 | 0.77 | 0.64 | 0.83 | 0.67 | 0.61 |
| 5.15 | 1.01 | 1.06 | 1.04 | 1.21 | 0.91 | 0.79 | 0.66 | 0.88 | 0.66 | 0.56 |
| 5.25 | 1.03 | 1.01 | 1.03 | 1.14 | 0.94 | 0.79 | 0.70 | 0.92 | 0.63 | 0.61 |
| 5.35 | 1.06 | 0.98 | 1.01 | 1.12 | 0.94 | 0.88 | 0.75 | 0.93 | 0.69 | 0.61 |
| 5.45 | 1.06 | 0.98 | 1.01 | 1.09 | 1.03 | 0.93 | 0.76 | 0.98 | 0.74 | 0.65 |
| 5.55 | 1.08 | 0.94 | 0.95 | 1.03 | 1.08 | 0.89 | 0.83 | 0.99 | 0.76 | 0.59 |
| 5.65 | 1.09 | 0.92 | 0.95 | 1.00 | 1.07 | 1.00 | 0.90 | 1.05 | 0.82 | 0.71 |
| 5.75 | 1.09 | 0.91 | 0.95 | 0.96 | 1.19 | 1.06 | 0.93 | 1.06 | 0.86 | 0.71 |
| 5.85 | 1.09 | 0.92 | 0.93 | 0.92 | 1.18 | 1.04 | 1.06 | 1.06 | 0.91 | 0.81 |
| 5.95 | 1.07 | 0.91 | 0.91 | 0.91 | 1.16 | 1.09 | 1.05 | 1.13 | 0.99 | 0.83 |

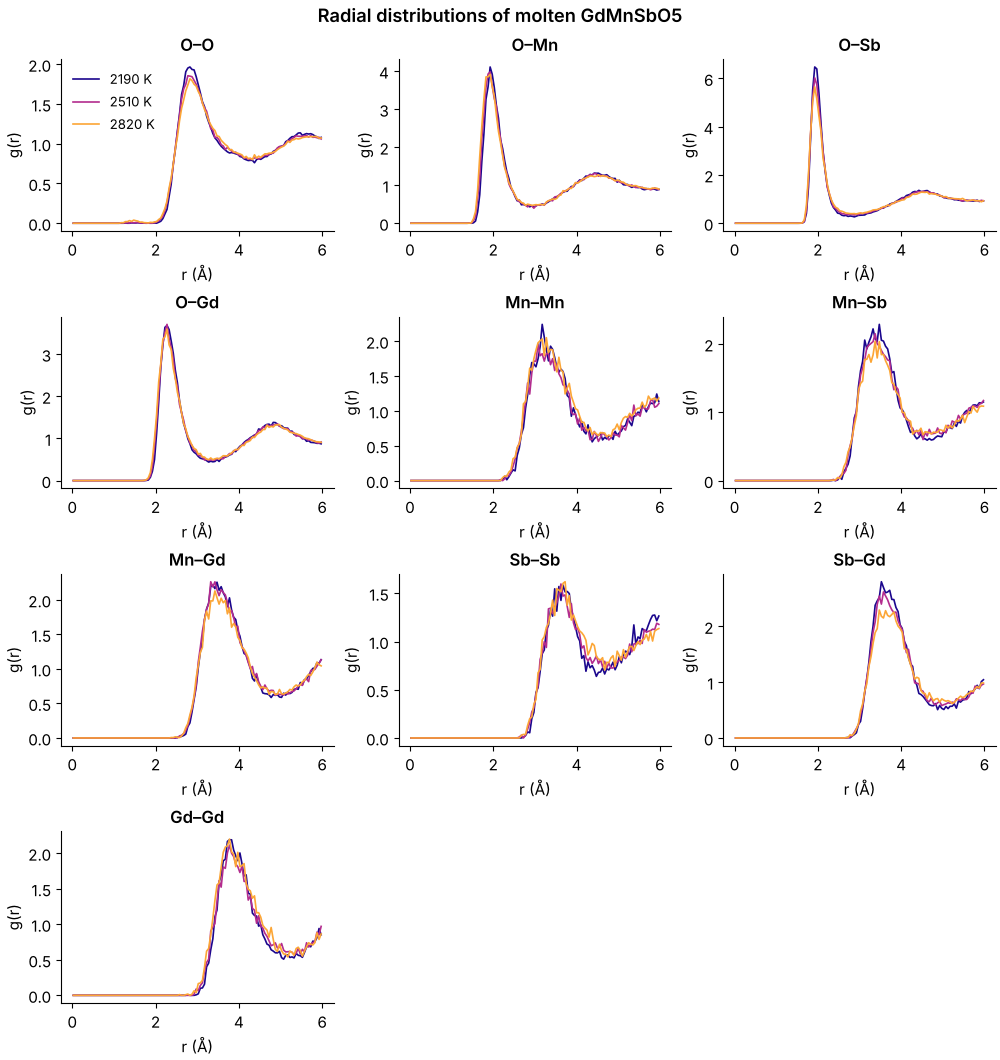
The radial distribution of each pair of elements in molten GdMnSbO5, at 2190, 2510 and 2820 K.

The number of neighbours is the integral of 4πr²ρ g(r) out to the minimum after the first peak, on the finer steps. A peak under 0.8 doesn't count, and a pair is left out unless g(r), smoothed, then falls to under 1 and under 0.6 of the peak within the range gathered.

| T (K) | Pair | Peak (Å) | Height | Minimum (Å) | Of the second round the first | Of the first round the second |
| --- | --- | --- | --- | --- | --- | --- |
| 2190 | O–O | 2.83 | 2.0 | 4.35 | 13.62 | 13.62 |
| 2510 | O–O | 2.78 | 1.9 | 4.30 | 12.76 | 12.76 |
| 2820 | O–O | 2.83 | 1.8 | 4.25 | 11.89 | 11.89 |
| 2190 | O–Mn | 1.93 | 4.1 | 2.95 | 1.04 | 5.20 |
| 2510 | O–Mn | 1.93 | 4.0 | 3.00 | 1.03 | 5.15 |
| 2820 | O–Mn | 1.93 | 3.9 | 3.00 | 1.01 | 5.06 |
| 2190 | O–Sb | 1.93 | 6.5 | 2.85 | 1.02 | 5.09 |
| 2510 | O–Sb | 1.93 | 6.0 | 2.90 | 0.99 | 4.95 |
| 2820 | O–Sb | 1.93 | 5.6 | 2.90 | 0.94 | 4.72 |
| 2190 | O–Gd | 2.27 | 3.7 | 3.35 | 1.45 | 7.27 |
| 2510 | O–Gd | 2.27 | 3.7 | 3.35 | 1.42 | 7.09 |
| 2820 | O–Gd | 2.27 | 3.6 | 3.40 | 1.40 | 7.01 |
| 2190 | Mn–Mn | 3.18 | 2.2 | 4.45 | 3.03 | 3.03 |
| 2510 | Mn–Mn | 3.08 | 2.0 | 4.80 | 3.33 | 3.33 |
| 2820 | Mn–Mn | 3.28 | 2.1 | 4.75 | 3.36 | 3.36 |
| 2190 | Mn–Sb | 3.48 | 2.3 | 4.70 | 3.55 | 3.55 |
| 2510 | Mn–Sb | 3.38 | 2.2 | 4.55 | 3.15 | 3.15 |
| 2820 | Mn–Sb | 3.38 | 2.0 | 4.75 | 3.24 | 3.24 |
| 2190 | Mn–Gd | 3.48 | 2.3 | 5.00 | 4.31 | 4.31 |
| 2510 | Mn–Gd | 3.33 | 2.3 | 5.00 | 4.23 | 4.23 |
| 2820 | Mn–Gd | 3.43 | 2.1 | 5.10 | 4.06 | 4.06 |
| 2190 | Sb–Sb | 3.68 | 1.6 | 4.55 | 2.47 | 2.47 |
| 2510 | Sb–Sb | 3.62 | 1.6 | 4.85 | 2.97 | 2.97 |
| 2820 | Sb–Sb | 3.73 | 1.6 | 4.70 | 2.75 | 2.75 |
| 2190 | Sb–Gd | 3.53 | 2.8 | 5.05 | 4.74 | 4.74 |
| 2510 | Sb–Gd | 3.58 | 2.6 | 5.05 | 4.53 | 4.53 |
| 2820 | Sb–Gd | 3.62 | 2.3 | 5.25 | 4.55 | 4.55 |
| 2190 | Gd–Gd | 3.78 | 2.2 | 5.10 | 4.09 | 4.09 |
| 2510 | Gd–Gd | 3.78 | 2.1 | 5.35 | 4.42 | 4.42 |
| 2820 | Gd–Gd | 3.78 | 2.2 | 5.20 | 4.26 | 4.26 |

The same integral, out to about a covalent bond's length, shows bonds between elements that were given negative nominal charges, which those charges don't allow for. The crystal's are counted for as many atoms. All runs began from one melt, so any beyond the crystal's may have formed while that was made.

| T (K) | Pair | Within (Å) | Bonds in the box |
| --- | --- | --- | --- |
| crystal at rest | O–O | 1.70 | 0.0 |
| 2820 | O–O | 1.70 | 1.4 |

## Diffusion

The mean squared displacement of O, in Å²:

| Time (ps) | 2190 K | 2510 K | 2820 K |
| --- | --- | --- | --- |
| 0.1 | 0.55 | 0.72 | 0.90 |
| 0.2 | 0.86 | 1.22 | 1.59 |
| 0.3 | 1.13 | 1.67 | 2.25 |
| 0.4 | 1.36 | 2.10 | 2.88 |
| 0.7 | 2.00 | 3.32 | 4.71 |
| 1.2 | 2.99 | 5.28 | 7.66 |
| 1.9 | 4.34 | 7.99 | 11.73 |
| 3.1 | 6.61 | 12.67 | 18.63 |
| 5.0 | 10.18 | 19.90 | 29.63 |
| 7.5 | 14.59 | 29.09 | 43.97 |
| 10.0 | 18.99 | 38.32 | 58.85 |
| 12.5 | 23.11 | 47.26 | 73.29 |
| 15.0 | 27.66 | 56.02 | 88.67 |
| 17.5 | 31.74 | 64.88 | 104.49 |
| 20.0 | 36.33 | 72.56 | 120.84 |

The mean squared displacement of Mn, in Å²:

| Time (ps) | 2190 K | 2510 K | 2820 K |
| --- | --- | --- | --- |
| 0.1 | 0.43 | 0.51 | 0.59 |
| 0.2 | 0.77 | 0.97 | 1.18 |
| 0.3 | 1.01 | 1.35 | 1.70 |
| 0.4 | 1.23 | 1.70 | 2.19 |
| 0.7 | 1.77 | 2.67 | 3.57 |
| 1.2 | 2.60 | 4.21 | 5.79 |
| 1.9 | 3.71 | 6.35 | 8.81 |
| 3.1 | 5.55 | 9.96 | 13.90 |
| 5.0 | 8.55 | 15.73 | 22.00 |
| 7.5 | 12.57 | 23.60 | 32.94 |
| 10.0 | 16.44 | 31.82 | 43.74 |
| 12.5 | 20.36 | 40.05 | 54.99 |
| 15.0 | 23.89 | 48.30 | 67.08 |
| 17.5 | 26.80 | 57.38 | 78.57 |
| 20.0 | 30.65 | 66.18 | 90.42 |

The mean squared displacement of Sb, in Å²:

| Time (ps) | 2190 K | 2510 K | 2820 K |
| --- | --- | --- | --- |
| 0.1 | 0.23 | 0.28 | 0.33 |
| 0.2 | 0.45 | 0.62 | 0.75 |
| 0.3 | 0.60 | 0.89 | 1.13 |
| 0.4 | 0.72 | 1.13 | 1.47 |
| 0.7 | 1.01 | 1.81 | 2.43 |
| 1.2 | 1.45 | 2.88 | 3.90 |
| 1.9 | 2.04 | 4.32 | 5.89 |
| 3.1 | 2.99 | 6.73 | 9.25 |
| 5.0 | 4.55 | 10.48 | 14.82 |
| 7.5 | 6.64 | 15.48 | 21.98 |
| 10.0 | 8.64 | 20.35 | 29.57 |
| 12.5 | 10.58 | 24.54 | 37.48 |
| 15.0 | 12.68 | 29.18 | 45.59 |
| 17.5 | 15.08 | 34.33 | 53.44 |
| 20.0 | 17.63 | 38.82 | 63.12 |

The mean squared displacement of Gd, in Å²:

| Time (ps) | 2190 K | 2510 K | 2820 K |
| --- | --- | --- | --- |
| 0.1 | 0.23 | 0.28 | 0.31 |
| 0.2 | 0.50 | 0.64 | 0.75 |
| 0.3 | 0.67 | 0.91 | 1.11 |
| 0.4 | 0.79 | 1.13 | 1.43 |
| 0.7 | 1.11 | 1.76 | 2.32 |
| 1.2 | 1.58 | 2.76 | 3.68 |
| 1.9 | 2.17 | 4.07 | 5.56 |
| 3.1 | 3.04 | 6.24 | 8.76 |
| 5.0 | 4.48 | 9.61 | 13.89 |
| 7.5 | 6.59 | 13.73 | 20.89 |
| 10.0 | 8.67 | 17.72 | 28.14 |
| 12.5 | 10.80 | 21.65 | 34.91 |
| 15.0 | 13.29 | 25.71 | 41.97 |
| 17.5 | 15.40 | 29.47 | 48.86 |
| 20.0 | 18.08 | 32.45 | 55.73 |

D is a sixth of the slope between a tenth and four tenths of the run, with an error from resampling the atoms. The table has it in 10⁻⁵ cm²/s, which is a tenth of an Å²/ps.

| Element | 2190 K | 2510 K | 2820 K |
| --- | --- | --- | --- |
| O | 2.89 ± 0.12 | 5.89 ± 0.26 | 10.11 ± 0.45 |
| Mn | 2.43 ± 0.18 | 5.60 ± 0.48 | 7.62 ± 0.66 |
| Sb | 1.43 ± 0.16 | 3.13 ± 0.34 | 5.33 ± 0.36 |
| Gd | 1.50 ± 0.14 | 2.57 ± 0.27 | 4.65 ± 0.40 |

## Ionic conductivity

If the ions moved independently with their nominal charges, σ would be Σ N q² D / (V kT), which is 16.02 S/cm when q is in e, D in Å²/ps, V in Å³ and kT in eV. At 2190 K that is 16.02 × (240 × 2² × 0.2892 + 48 × 2² × 0.2433 + 48 × 5² × 0.1432 + 48 × 3² × 0.1501)/(5727 × 0.1887) = 8.32 S/cm. Ions that are bound in a complex move together and carry less. So the second value uses the growth of the squared total dipole, Σ q r, between 1 and 3 ps, in the place of 6 t Σ N q² D. Its error is from five blocks.

| T (K) | Independent (S/cm) | Dipole's growth over 6 t V (e²/Å ps) | Together (S/cm) |
| --- | --- | --- | --- |
| 2190 | 8.32 ± 0.35 | 9.82e-2 ± 1.33e-2 | 8.34 ± 1.13 |
| 2510 | 14.44 ± 0.62 | 1.31e-1 ± 3.93e-2 | 9.70 ± 2.91 |
| 2820 | 20.75 ± 0.68 | 2.51e-1 ± 2.17e-2 | 16.55 ± 1.43 |

## Viscosity

The viscosity is V/kT times the integral of a shear stress's correlation with itself. Five independent shear stresses were followed, each in two halves of the run, and the error is the standard error of those ten. The table has the integral in mPa s against its upper limit.

| Limit (ps) | 2190 K | 2510 K | 2820 K |
| --- | --- | --- | --- |
| 0.2 | 3.68 ± 0.18 | 2.87 ± 0.19 | 2.37 ± 0.14 |
| 0.4 | 4.67 ± 0.29 | 3.39 ± 0.29 | 2.68 ± 0.22 |
| 0.6 | 5.27 ± 0.40 | 3.63 ± 0.44 | 2.76 ± 0.24 |
| 0.8 | 5.61 ± 0.48 | 4.08 ± 0.53 | 2.67 ± 0.23 |
| 1.0 | 5.90 ± 0.50 | 4.30 ± 0.59 | 2.43 ± 0.20 |
| 1.2 | 6.28 ± 0.54 | 4.29 ± 0.75 | 2.31 ± 0.16 |
| 1.4 | 6.73 ± 0.57 | 4.49 ± 0.86 | 2.33 ± 0.17 |
| 1.6 | 7.09 ± 0.61 | 4.74 ± 0.98 | 2.48 ± 0.28 |
| 1.8 | 7.23 ± 0.66 | 4.87 ± 1.06 | 2.48 ± 0.29 |
| 2.0 | 7.33 ± 0.73 | 4.84 ± 1.08 | 2.42 ± 0.36 |
| 2.2 | 7.35 ± 0.73 | 4.96 ± 1.13 | 2.32 ± 0.37 |
| 2.4 | 7.59 ± 0.75 | 4.98 ± 1.26 | 2.09 ± 0.33 |
| 2.6 | 7.71 ± 0.72 | 4.89 ± 1.36 | 2.06 ± 0.28 |
| 2.8 | 7.96 ± 0.77 | 5.11 ± 1.44 | 2.30 ± 0.31 |
| 3.0 | 8.06 ± 0.83 | 5.31 ± 1.45 | 2.34 ± 0.38 |
| 3.2 | 8.07 ± 0.90 | 5.16 ± 1.50 | 2.26 ± 0.42 |
| 3.4 | 8.22 ± 1.08 | 4.84 ± 1.58 | 2.31 ± 0.47 |
| 3.6 | 8.23 ± 1.21 | 4.78 ± 1.69 | 2.19 ± 0.52 |
| 3.8 | 8.41 ± 1.30 | 4.81 ± 1.75 | 1.99 ± 0.61 |
| 4.0 | 8.51 ± 1.33 | 4.80 ± 1.83 | 1.87 ± 0.65 |

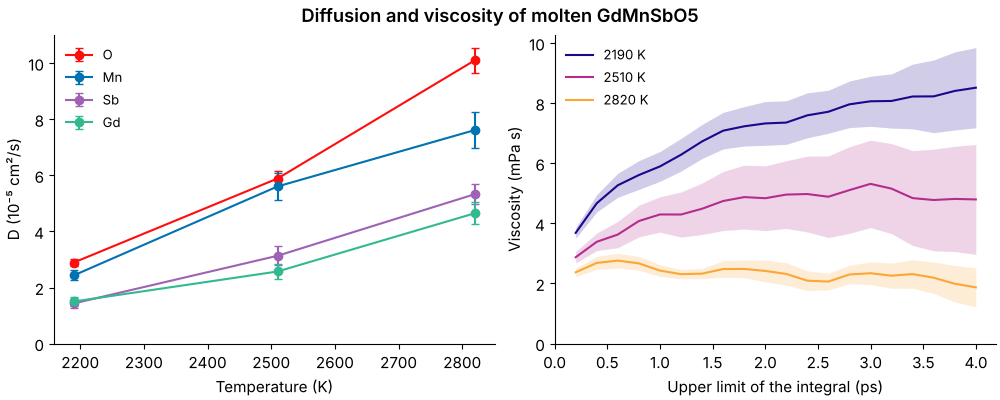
Each element's diffusion coefficient in molten GdMnSbO5 against temperature (left), and the Green–Kubo integral of its shear stress with its standard error (right). Its noise grows with the limit, so a viscosity is read from the first stretch that rises by under 15%, if there is one, and leaves out any later drift.

Noise grows with the limit, so the value taken is the mean over the first stretch, from 0.6, 1, 1.4 or 2 ps to twice that, in which the integral rises by under 15%. Half that stretch's change is added to its error in quadrature. Failing such a stretch the last is used, and gives only a lower limit if the rise is larger than the error. At 2190 K it is 7.95 ± 1.11 mPa s, from 2 to 4 ps. At 2510 K it is 4.59 ± 0.93 mPa s, from 1 to 2 ps. At 2820 K it is 2.54 ± 0.31 mPa s, from 0.6 to 1.2 ps.

In the runs of the melt the potential warned, for 10% of the configurations, that its answers are less reliable.
